# The orderings of Er3Al4O4F13 on framework F2

The nominal charges in Er3Al4O4F13 are Er +3, Al +3, O -2 and F -1. This lists ways in which its elements can be arranged on one framework, each relaxed, atoms and cell together. These energies come from a learned interatomic potential, not from DFT, and are for static structures at zero pressure.

Framework F2 was taken from state S9. In its cell of 48 atoms, O and F share sites, which gives 18156204 arrangements. With the shared sites taken as alike it has space group P1, and 2 symmetry operations map the cell on itself. 787 distinct ones were relaxed. A lattice cluster expansion proposed most of them, by importance sampling, but every energy is the potential's own. In 222 the atoms left the framework as they relaxed.

The mean cell, in Å and degrees: a 8.501, b 8.561, c 9.379, α 114.1, β 72.4, γ 88.2
Its other atoms, in fractional coordinates:
Er 0.570 0.864 0.217
Er 0.177 0.826 0.643
Er 0.650 0.618 0.460
Er 0.576 0.367 0.720
Er 0.181 0.324 0.124
Er 0.634 0.124 0.978
Al 0.832 0.509 0.001
Al 0.386 0.834 0.911
Al 0.949 0.944 0.040
Al 0.152 0.816 0.287
Al 0.825 0.016 0.498
Al 0.381 0.337 0.418
Al 0.945 0.437 0.541
Al 0.156 0.307 0.770
The shared sites:
1 0.342 0.565 0.508
2 0.076 0.944 0.496
3 0.315 0.831 0.144
4 0.161 0.327 0.405
5 0.167 0.612 0.256
6 0.396 0.804 0.407
7 0.916 0.452 0.356
8 0.581 0.858 0.945
9 0.664 0.542 0.953
10 0.735 0.039 0.154
11 0.786 0.323 0.026
12 0.985 0.397 0.751
13 0.725 0.639 0.221
14 0.444 0.330 0.206
15 0.015 0.629 0.622
16 0.415 0.111 0.326
17 0.888 0.740 0.015
18 0.351 0.069 0.001
19 0.058 0.444 0.993
20 0.320 0.332 0.638
21 0.171 0.831 0.904
22 0.176 0.113 0.761
23 0.395 0.323 0.911
24 0.921 0.953 0.862
25 0.580 0.366 0.438
26 0.644 0.034 0.462
27 0.726 0.547 0.645
28 0.806 0.826 0.507
29 0.985 0.903 0.259
30 0.708 0.133 0.739
31 0.454 0.823 0.699
32 0.023 0.131 0.122
33 0.411 0.613 0.835
34 0.859 0.237 0.523

Each line gives the elements on the shared sites in that order, the space group before relaxing if it isn't P1, the number of arrangements that symmetry makes the same as this one, the relaxed volume in Å³/atom, and the energy in meV per atom above the lowest state of Er3Al4O4F13 that the search found. These are the 100 lowest of the 787, in no order.

F O O O F F F F F F F O O F F F F F O F O F F F F F F F F O F F F F, ×2, 11.77, +27.7
F F O O F F F F F F F O F F F F F F O O F F F F F F O F O O F F F F, ×2, 11.78, +31.0
F O F O F F F F F O F O F F F F F F O O O F F F F F F F O F F F F F, ×2, 11.76, +26.9
F O O O F F F F F F F O F O F F F F O O O F F F F F F F F F F F F F, ×2, 12.03, +30.8
F O O O F F F F F F F O O F F F F F F O F F F F F F F F O F F F F O, ×2, 11.66, +26.5
F O O O F F F F F F F F F F F O F F O O O F F F F F F F O F F F F F, ×2, 12.25, +27.1, left the framework
F O F O F F F F F F F O F F F F F F O O O F F F F F F F O F O F F F, ×2, 11.64, +27.9
F O O O F F F F O F F O F F F F F F F O O F F F F F F F O F F F F F, ×2, 11.58, +25.8
F O O O F F F F F F O O F F F F F F O O O F F F F F F F F F F F F F, ×2, 12.10, +30.6
F O O O F F F F F F F O F F F O F F O O F F F F F F F F O F F F F F, ×2, 11.58, +29.5
F F O O F F F F F F F O F F F F O F F O O F F F F F F F O O F F F F, ×2, 11.65, +17.0
F F O O F F F F F F F O F F F F F F O O O F F F F F F F O F F F F O, ×2, 11.59, +19.6
F O O O F F F F F F F O F F F F F F F O O F F F O F F F O F F F F F, ×2, 11.60, +23.2
F O O O F F F F F F F O F F F F F F O O F O F F F F F F O F F F F F, ×2, 11.46, +26.6
F O O O F F F F F F F F O F F F F F O O O F F F F F F F F O F F F F, ×1, 11.83, +16.8
F O F O F F F F F F F O O F F F F F F O O F F F F F F F O O F F F F, ×2, 11.63, +26.5
F O O O F F F F F F F F F F F F O F O O O F F F F F F F O F F F F F, ×2, 11.69, +28.4
F F O F F F F F F O F O F F F F F F O O O F F F O F F F O F F F F F, ×2, 11.89, +29.0
F O O O F F F F F F F O F F F F O F O O F F F F F F F F O F F F F F, ×2, 11.57, +17.2
F O O O F F F F F O F O F F F F F F O O O F F F F F F F F F F F F F, ×2, 12.07, +22.8
F F O O F F F F F F F O F F F F F F F O O F F F F F O F O O F F F F, ×2, 12.04, +15.5
F F O O F F F F F F F O F F F F O F F F O F O F F F F F O O F F F F, ×2, 11.66, +31.1
F O O F F F F F F F F O O F F F O F O O F F F F F F F F O F F F F F, ×2, 11.59, +28.7
F F O O F F F F F F F O O F F F F F O O F O F F F F F F O F F F F F, ×2, 11.44, +20.3
F O O F F F F F F F F O F F F F F F O O O F O F F F F F F O F F F F, ×2, 11.79, +28.8
F O O O F F F F F F F O F F F F F F F O O F F F F F O F O F F F F F, ×2, 12.06, +11.9
F F O O F F F F F F F O F F F F F F F O O F F F F F F F O O O F F F, ×2, 11.66, +30.8
F O O O F F F F F O F O F F F F F F O F O F F F F F F F O F F F F F, ×2, 11.79, +27.7
F O O O F F F F F F O O F F F F F F O O F F F F F F F F O F F F F F, ×2, 11.64, +29.5
F O O F F F F F F F F O O F F F F F O O O F F F F F F F O F F F F F, ×2, 11.57, +11.3
F O O O F F F F F F F O F F F F O F F O F F F F F F O F O F F F F F, ×2, 11.86, +24.5
F F O F F F F F F F F O O F F F F F O O O F F F F F F F O O F F F F, ×2, 11.60, +19.2
F O O F F F O F F F F O F F F F F F O O O F F F F F F F O F F F F F, ×2, 11.75, +19.5
F O O O F F F F F O F O F F F F F F F O O F F F F F F F O F F F F F, ×2, 11.89, +18.1
F F O O F F F F F F F O F F F F F F O O O F F F F F F F O O F F F F, ×2, 11.57, +12.5
F F O O O F F F F F F O F F F F F F O O O F F F F F F F O F F F F F, ×2, 11.44, +22.4
F O O O F F F F F F F O F F F F F F O O F F O F F F F F O F F F F F, ×2, 11.62, +21.4
F F O O F F F F F O F O F F F F F F F O O F F F F F F F O O F F F F, ×2, 12.23, +28.3
F O O O F F F F F F F O F F F F F F O O O F F F F F F F O F F F F F, ×1, 11.60, +4.1
F O O O F F F F F F F F F F F F F F O O O F O F F F F F O F F F F F, ×2, 11.69, +20.0
F O O O F F F F F O F F F F F F F F O O O F F F F F F F O F F F F F, ×2, 12.00, +23.3
F O O O F F F F F F F O F F F F F F O O F F F F F F F O O F F F F F, ×2, 11.57, +31.6
F O O O F F F F F F F O F F F F F F F O O F O F F F F F O F F F F F, ×2, 11.63, +26.0
F F O O F F O F F F F O F F F F F F O O O F F F F F F F O F F F F F, ×2, 11.86, +27.9
F O O O F F F O F F F O F F F F F F F O O F F F F F F F F O F F F F, ×2, 11.71, +31.2
F O O F F F F F F F F O F F F F F F O O O F F F F F F F O O F F F F, ×2, 11.57, +11.7
F F O O F F F F F F F O F F F F F F O O O F F F F F F F O F F F O F, ×2, 12.11, +21.1
F F O O F F F F F F F O F F F F O F O O O F F F F F F F F O F F F F, ×2, 11.72, +25.3
F F O O F F F F F F F O F F F F F F O O F F F F F F F F O O O F F F, ×2, 11.63, +26.1
F O O F F F F F F F F O F F F F F O O O F F F F F F F F O O F F F F, ×2, 11.63, +25.7
F O O O F F F F F F F O F F F F F F O O F F F F F F F F O F O F F F, ×2, 11.66, +17.0
F O O O F F F F F F F O F F F F O F O O O F F F F F F F F F F F F F, ×2, 11.66, +22.8
F O F O F F F F F O F O F F F F F F O F O F F F F F O F O F F F F F, ×1, 12.51, +27.8
F F O O F F F F F F F O O F F F F F O O O F F F F F F F O F F F F F, ×2, 11.57, +15.2
F O O O F F F F F F F O F F F F F F O F O F O F F F F F O F F F F F, ×2, 11.59, +31.6
F O O O F F F F F F F O O F F F F F O O O F F F F F F F F F F F F F, ×2, 11.81, +21.2
F F O O F F F F F F F O F F F F O F O O O F F F F F F F O F F F F F, ×2, 11.69, +17.6
F O O O F F F O F F F O F F F F F F O F O F F F F F F F O F F F F F, ×2, 11.74, +31.9
F F O O F F F F O F F O F F F F F F O O O F F F F F F F O F F F F F, ×2, 11.84, +26.9
F O O O F O F F F F F O F F F F F F F O O F F F F F F F O F F F F F, ×2, 11.58, +26.2
F O F O F F F F F F F O F F F F F F O O O F F F F F F F O O F F F F, ×2, 11.63, +21.9
F O O O F F F F F F F O F F F F F F O F O F F F F F F F O F F F F O, ×2, 11.63, +30.5
F F O O F F F O F F F O F F F F F F F O O F F F F F F F O O F F F F, ×2, 12.05, +23.9
F O O O F F O F F F F O F F F F F F O O O F F F F F F F F F F F F F, ×2, 11.99, +31.7
F O O O F F F O F F F O F F F F F F F O O F F F F F F F O F F F F F, ×2, 11.65, +24.3
F O O F F F F F F F F O F F F F F F O O O F F F F F O F O F F F F F, ×2, 11.69, +14.2
F O O O F O F F F F F O F F F F F F O O F F F F F F F F O F F F F F, ×2, 11.64, +17.1
F O O O F O F F F F F O F F F F F F O O F F F F F F O F F F F F F F, ×2, 11.98, +31.0
F O O O F F F F F F F O F F F F F F O O O F F F F F F F F O F F F F, ×2, 11.71, +11.1
F F F O F F F F F F F O O F F F F F O O O F F F F F F F O O F F F F, ×2, 11.68, +29.7
F O F O F F F F F O F O O F F F F F F O O F F F F F F F O F F F F F, ×2, 12.07, +26.4
F O O F F F F F F F F O O F F F F F O O O F F F F F F F F O F F F F, ×2, 11.74, +17.5
F O O O F F F F F F F F F F F F F F O O F F O F F F F F O F F F F O, ×2, 11.68, +31.8
F O F O F F F F F F F O O F F F F F O O O F F F F F F F O F F F F F, ×2, 11.61, +21.7
F O O O F F F F F F F O F F F F O F F O F F F F F F F F O O F F F F, ×2, 11.59, +21.5
F F O O F F F F F F F O F F F O F F O O O F F F F F F F O F F F F F, ×2, 11.60, +31.5
F O O F F F F F F F F O F F F F F F O O O F F F O F F F O F F F F F, ×2, 11.67, +14.5
F F O O F F F O F F F O O F F F F F F O O F F F F F F F O F F F F F, ×2, 11.79, +27.7
F O O F F F F F F F F O F F F F O F O O O F F F F F F F O F F F F F, ×2, 11.60, +20.8
O O O O F F F F F F F O F F F F F F O F O F F F F F F F O F F F F F, ×2, 11.70, +29.5
F O F O F F F O F F F O F F F F F F O O O F F F F F F F O F F F F F, ×2, 11.74, +25.2
F F O O F F F F F F F O F F F F F F O O O F F F F F F O O F F F F F, ×2, 11.59, +31.6
F O O O O F F F F F F O F F F F F F F O O F F F F F F F O F F F F F, ×2, 11.36, +11.6
F F O O F F F F F F F O F F F F F F O O O F F F F F F F O F O F F F, ×2, 11.73, +22.9
F O O O F F F F F F F O F F F F F O F O F F F F F F F F O O F F F F, ×2, 11.61, +31.6
F O O O F F F F F F F O F F F F F F O O F F F F F O F F O F F F F F, ×2, 11.57, +26.6
F F O F F F F F F O F O O F F F F F O O O F F F F F F F O F F F F F, ×2, 11.70, +29.6
F O F O F F F F F F F O F F F F F F O O O F F F F F F F O F F F F O, ×2, 11.66, +32.0
F F O O F F F F F F F O O F F F F F O O F F F F F F F F O O F F F F, ×2, 11.57, +25.4
F O O O F F F F F F F F F F F F O F O O O F F F F F F F F O F F F F, ×2, 11.75, +28.6
F O O F F F F F F F F F O F F F F F O O O F F F F F F F O O F F F F, ×2, 11.73, +21.7
O O O O F F F F F F F F F F F F F F O O O F F F F F F F O F F F F F, ×2, 11.93, +28.3
O O O O F F F F F F F O F F F F F F O O F F F F F F F F O F F F F F, ×2, 11.70, +21.8
F F O O F F F F F F F O F F F F F O O O O F F F F F F F O F F F F F, ×2, 11.79, +25.4
F F O O F F F F F F F O O F F F F F F O O F F F F F F F O O F F F F, ×1, 11.58, +18.5
F O O O F F O F F F F O F F F F F F F O O F F F F F F F O F F F F F, ×2, 11.70, +30.0
F O O F F F F F F O F O F F F F F F O O O F F F F F F F O F F F F F, ×2, 11.82, +15.9
F O O O F F F F F O F O F F F F F F F O F F F F F F F F O O F F F F, ×2, 11.77, +29.8
F O O O O F F F F F F O F F F F F F O O F F F F F F F F O F F F F F, ×2, 11.50, +20.0
F F O F F F F F F O F O F F F F F F O O O F F F F F F F O O F F F F, ×2, 11.90, +27.0

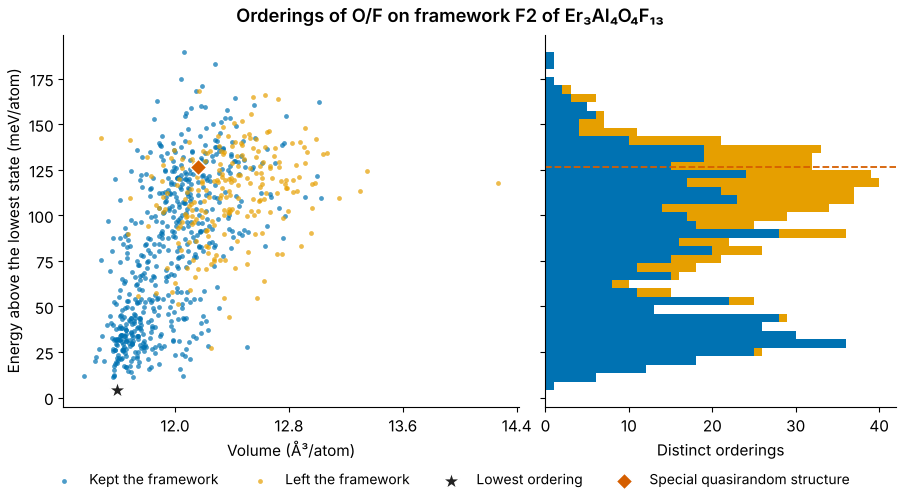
A sample of 787 orderings of O/F in the 48-atom cell of framework F2, weighted towards low energies, lies from +4.1 to +189.9 meV/atom once relaxed. The special quasirandom structure lies at +126.5. In 222 the atoms left the framework.
